# Absorption with the atoms in motion: Si3SnGeO9, polymorph F1

The nominal charges in Si3SnGeO9 are Si +4, Sn +2, Ge +4 and O -2.

## Absorption with the atoms in motion, of Si3SnGeO9 in polymorph F1

Structure: F1-28 (P1), 56 atoms, which stands for 66% of the polymorph's weight at 300 K; these results are for that ordering alone

Displacing a supercell's atoms lets light drive transitions that the static crystal forbids, by momentum or by symmetry, and it shifts and smears the allowed ones. So the independent-particle spectrum of the main supercell of 168 atoms, from the calculation of the gap against temperature, is compared at rest and as displaced for 300 K. Each is VASP's, in r²SCAN+rVV10 at the held density, on a 3×2×2 mesh of 6 distinct wave vectors, with Gaussians of 0.1 eV. It is used up to 7.41 eV, within which the empty bands cover every transition. The density comes from one wave vector and the mesh need not have the crystal's symmetry, so directions that should be alike can differ a little.

### At rest

The least gap on the mesh is 3.4144 eV. VASP printed these diagonal components:

```
  frequency dependent IMAGINARY DIELECTRIC FUNCTION (independent particle, no local field effects) density-density
     E(ev)      X         Y         Z
    2.500000    0.000000    0.000000    0.000000
    2.600000    0.000000    0.000000    0.000000
    2.700000    0.000000    0.000000    0.000000
    2.800000    0.000000    0.000000    0.000000
    2.900000    0.000000    0.000000    0.000000
    3.000000    0.000000    0.000000    0.000000
    3.100000    0.000000    0.000000    0.000000
    3.200000    0.000000    0.000000    0.000000
    3.300000    0.000000    0.000000    0.000000
    3.400000    0.000016    0.000041    0.000011
    3.500000    0.000589    0.001608    0.000504
    3.600000    0.003224    0.010092    0.004025
    3.700000    0.005416    0.030686    0.010950
    3.800000    0.018185    0.079649    0.026357
    3.900000    0.032025    0.172061    0.026428
    4.000000    0.052437    0.193677    0.018317
    4.100000    0.185777    0.246046    0.025395
    4.200000    0.256434    0.323265    0.053674
    4.300000    0.264638    0.301677    0.057969
    4.400000    0.139214    0.158973    0.025730
    4.500000    0.240715    0.485268    0.151423
    4.600000    0.864590    1.361822    1.097560
    4.700000    1.527973    2.085179    2.294250
    4.800000    1.000724    2.324948    2.186613
    4.900000    1.146416    2.836146    1.723353
    5.000000    1.100772    1.811244    1.454342
    5.100000    0.867034    1.098607    1.747520
    5.200000    0.852561    1.467123    1.896559
    5.300000    0.814688    1.486299    1.532067
    5.400000    0.726011    1.285773    1.462323
    5.500000    0.959542    2.055417    2.779361
    5.600000    0.931921    1.618350    2.887506
    5.700000    0.959326    1.020159    2.679504
    5.800000    1.197390    1.229706    2.239999
    5.900000    1.096847    1.275937    1.602256
    6.000000    1.160363    1.553003    1.269092
    6.100000    1.506689    1.850843    1.130463
    6.200000    1.463547    1.722667    0.950271
    6.300000    1.211700    1.620554    0.953340
    6.400000    1.198451    1.557489    1.106654
    6.500000    1.145598    1.576823    1.161177
    6.600000    1.087864    1.425864    1.015850
    6.700000    1.340641    1.428513    0.916519
    6.800000    1.524448    1.425648    1.015612
    6.900000    1.579543    1.413334    1.104422
    7.000000    1.826989    1.584229    1.105473
    7.100000    2.202998    1.905463    1.268083
    7.200000    2.423806    1.913408    1.295512
    7.300000    2.277192    1.754354    1.272343
    7.400000    2.163216    1.612357    1.376219
```

### At 300 K, pattern 1, forward

The least gap on the mesh is 2.9202 eV. VASP printed these diagonal components:

```
  frequency dependent IMAGINARY DIELECTRIC FUNCTION (independent particle, no local field effects) density-density
     E(ev)      X         Y         Z
    2.500000    0.000000    0.000000    0.000000
    2.600000    0.000000    0.000000    0.000000
    2.700000    0.000006    0.000005    0.000042
    2.800000    0.000217    0.000181    0.001363
    2.900000    0.001237    0.001163    0.007379
    3.000000    0.002098    0.004089    0.013039
    3.100000    0.004363    0.006199    0.015602
    3.200000    0.007275    0.007881    0.015079
    3.300000    0.009958    0.026764    0.019985
    3.400000    0.025368    0.059002    0.039724
    3.500000    0.039332    0.114704    0.039944
    3.600000    0.063944    0.149731    0.036108
    3.700000    0.174745    0.178869    0.061108
    3.800000    0.233276    0.227519    0.084516
    3.900000    0.194245    0.254506    0.083730
    4.000000    0.202897    0.265038    0.097522
    4.100000    0.248710    0.240386    0.125275
    4.200000    0.416762    0.369485    0.299618
    4.300000    0.859972    0.778790    0.875708
    4.400000    0.878641    0.910751    1.151377
    4.500000    0.807334    0.948284    1.334386
    4.600000    1.193918    1.351045    1.707444
    4.700000    1.257738    1.904587    1.763668
    4.800000    0.838011    2.173093    1.664521
    4.900000    0.759033    1.957809    1.498605
    5.000000    0.869775    1.628967    1.090513
    5.100000    1.027351    1.428207    1.032793
    5.200000    1.294392    1.330403    1.259692
    5.300000    1.172205    1.244866    1.495557
    5.400000    0.878448    1.240478    1.945353
    5.500000    0.823203    1.255515    2.326304
    5.600000    0.857055    1.283368    2.171258
    5.700000    0.946343    1.716078    2.114811
    5.800000    1.027654    1.834127    1.758607
    5.900000    1.203576    1.798316    1.547927
    6.000000    1.282463    1.928476    1.620481
    6.100000    1.289932    1.748410    1.646734
    6.200000    1.318466    1.523838    1.435331
    6.300000    1.390906    1.582063    1.417882
    6.400000    1.450990    1.605763    1.402289
    6.500000    1.468537    1.607631    1.326930
    6.600000    1.736875    1.610029    1.299324
    6.700000    1.876166    1.610493    1.326597
    6.800000    1.879639    1.656091    1.347572
    6.900000    2.041928    1.736176    1.379677
    7.000000    2.075268    1.827779    1.364021
    7.100000    1.976368    1.849894    1.436712
    7.200000    2.097079    1.778040    1.564207
    7.300000    2.183890    1.797085    1.578107
    7.400000    2.081054    1.770118    1.573472
```

### At 300 K, pattern 1, reversed

The least gap on the mesh is 3.1465 eV. VASP printed these diagonal components:

```
  frequency dependent IMAGINARY DIELECTRIC FUNCTION (independent particle, no local field effects) density-density
     E(ev)      X         Y         Z
    2.500000    0.000000    0.000000    0.000000
    2.600000    0.000000    0.000000    0.000000
    2.700000    0.000000    0.000000    0.000000
    2.800000    0.000000    0.000000    0.000000
    2.900000    0.000001    0.000001    0.000009
    3.000000    0.000064    0.000074    0.000529
    3.100000    0.000575    0.000733    0.004865
    3.200000    0.001215    0.002205    0.010137
    3.300000    0.003582    0.006554    0.011921
    3.400000    0.010941    0.013641    0.016960
    3.500000    0.016834    0.023860    0.021922
    3.600000    0.034766    0.072413    0.031233
    3.700000    0.056006    0.102386    0.035686
    3.800000    0.093364    0.133436    0.040931
    3.900000    0.131290    0.206613    0.056613
    4.000000    0.221002    0.313710    0.074873
    4.100000    0.349372    0.358922    0.057581
    4.200000    0.272607    0.449445    0.067884
    4.300000    0.228378    0.695420    0.128470
    4.400000    0.357803    1.011219    0.179108
    4.500000    0.699330    1.634863    0.526549
    4.600000    1.435489    2.187932    1.533872
    4.700000    1.302265    1.803018    1.878051
    4.800000    0.936149    1.678672    2.035876
    4.900000    0.996191    1.892575    1.756004
    5.000000    1.256320    1.722755    1.807334
    5.100000    1.047741    1.125106    2.036605
    5.200000    0.733117    1.017120    1.633453
    5.300000    0.756144    1.191952    1.614352
    5.400000    0.808922    1.511553    2.156500
    5.500000    1.079391    1.840226    2.714822
    5.600000    1.408771    1.815741    2.674633
    5.700000    1.338035    1.658871    2.147352
    5.800000    1.178955    1.509123    1.649311
    5.900000    1.223563    1.463919    1.419148
    6.000000    1.441044    1.536004    1.394041
    6.100000    1.543897    1.625528    1.299297
    6.200000    1.600938    1.622616    1.213780
    6.300000    1.448175    1.563993    1.180251
    6.400000    1.369478    1.645708    1.194064
    6.500000    1.470443    1.757688    1.152376
    6.600000    1.451207    1.742509    1.114318
    6.700000    1.533102    1.654952    1.128575
    6.800000    1.834691    1.658862    1.223035
    6.900000    2.186523    1.682713    1.275309
    7.000000    2.299105    1.704729    1.285402
    7.100000    2.181611    1.652105    1.332367
    7.200000    2.092429    1.608988    1.361606
    7.300000    2.015816    1.675151    1.401724
    7.400000    2.021403    1.702504    1.440098
```

### At 300 K, pattern 2, forward

The least gap on the mesh is 2.9805 eV. VASP printed these diagonal components:

```
  frequency dependent IMAGINARY DIELECTRIC FUNCTION (independent particle, no local field effects) density-density
     E(ev)      X         Y         Z
    2.500000    0.000000    0.000000    0.000000
    2.600000    0.000000    0.000000    0.000000
    2.700000    0.000001    0.000006    0.000005
    2.800000    0.000083    0.000622    0.000505
    2.900000    0.001244    0.009299    0.007372
    3.000000    0.003801    0.028116    0.018386
    3.100000    0.005983    0.048909    0.021055
    3.200000    0.005779    0.040596    0.016134
    3.300000    0.023837    0.018635    0.010737
    3.400000    0.093084    0.039497    0.027492
    3.500000    0.139032    0.057264    0.037709
    3.600000    0.110515    0.053305    0.037428
    3.700000    0.097187    0.092518    0.028866
    3.800000    0.150574    0.166425    0.037070
    3.900000    0.176758    0.190558    0.043899
    4.000000    0.144286    0.195794    0.050375
    4.100000    0.231100    0.363385    0.097174
    4.200000    0.471379    0.625257    0.159934
    4.300000    0.515264    0.694265    0.222550
    4.400000    0.576153    0.837099    0.409741
    4.500000    0.764267    1.227892    0.705437
    4.600000    0.764494    1.440060    1.100240
    4.700000    0.820265    1.582621    1.510088
    4.800000    1.098715    1.545524    2.191072
    4.900000    1.079819    1.490192    2.365069
    5.000000    0.927837    1.444292    1.993609
    5.100000    0.834522    1.610744    1.520961
    5.200000    0.869554    1.697014    1.681084
    5.300000    0.886727    1.517926    2.042706
    5.400000    0.770926    1.306346    2.183462
    5.500000    0.754284    1.507819    2.601947
    5.600000    0.809228    1.710939    2.575343
    5.700000    0.832004    1.732470    2.023952
    5.800000    0.980928    1.705843    1.817287
    5.900000    1.130636    1.660272    1.760963
    6.000000    1.247992    1.688549    1.521055
    6.100000    1.494442    1.753569    1.359881
    6.200000    1.480563    1.793651    1.163049
    6.300000    1.401915    1.750678    1.115104
    6.400000    1.326418    1.646429    1.146729
    6.500000    1.392115    1.767272    1.134487
    6.600000    1.507981    1.736611    1.152358
    6.700000    1.698376    1.637621    1.183430
    6.800000    1.735139    1.623231    1.194970
    6.900000    1.709538    1.659738    1.264165
    7.000000    1.868897    1.691140    1.326653
    7.100000    2.083950    1.734716    1.386623
    7.200000    2.234677    1.740158    1.432401
    7.300000    2.124468    1.722943    1.435394
    7.400000    2.110981    1.727907    1.485656
```

### At 300 K, pattern 2, reversed

The least gap on the mesh is 2.8828 eV. VASP printed these diagonal components:

```
  frequency dependent IMAGINARY DIELECTRIC FUNCTION (independent particle, no local field effects) density-density
     E(ev)      X         Y         Z
    2.500000    0.000000    0.000000    0.000000
    2.600000    0.000000    0.000000    0.000000
    2.700000    0.000059    0.000011    0.000065
    2.800000    0.001244    0.000245    0.001294
    2.900000    0.005648    0.001199    0.004739
    3.000000    0.009832    0.003861    0.008447
    3.100000    0.015186    0.019922    0.012608
    3.200000    0.027158    0.071791    0.016307
    3.300000    0.023828    0.055650    0.019275
    3.400000    0.023598    0.037874    0.017603
    3.500000    0.036216    0.061001    0.022344
    3.600000    0.055174    0.082030    0.024258
    3.700000    0.102418    0.128733    0.045202
    3.800000    0.112790    0.126711    0.064334
    3.900000    0.121298    0.179671    0.084755
    4.000000    0.176591    0.312858    0.201653
    4.100000    0.227190    0.397707    0.314716
    4.200000    0.368943    0.518447    0.437750
    4.300000    0.601651    0.670240    0.751189
    4.400000    0.941866    1.036324    1.076674
    4.500000    1.065746    1.391621    1.128720
    4.600000    0.896932    1.650886    0.815504
    4.700000    1.076901    2.174560    1.005284
    4.800000    0.985815    2.039064    1.630442
    4.900000    0.953341    1.448437    2.093264
    5.000000    0.946073    1.308552    1.796749
    5.100000    1.086664    1.422175    1.474365
    5.200000    0.977783    1.439510    1.433308
    5.300000    0.968544    1.736080    1.749553
    5.400000    1.202309    1.824649    1.962812
    5.500000    1.386769    1.629717    2.318669
    5.600000    1.238850    1.645630    2.467775
    5.700000    1.192261    1.738210    2.145667
    5.800000    1.206110    1.653242    1.787787
    5.900000    1.067543    1.518944    1.501698
    6.000000    1.052997    1.387377    1.294494
    6.100000    1.221181    1.385590    1.271973
    6.200000    1.362082    1.400989    1.261605
    6.300000    1.631811    1.478168    1.295723
    6.400000    1.777364    1.637547    1.344431
    6.500000    1.637404    1.654894    1.255217
    6.600000    1.696901    1.696315    1.211178
    6.700000    1.711184    1.690212    1.234172
    6.800000    1.754119    1.685257    1.223502
    6.900000    1.943360    1.684268    1.315250
    7.000000    2.029314    1.697716    1.438025
    7.100000    1.981983    1.705702    1.563620
    7.200000    1.996718    1.633078    1.579914
    7.300000    2.127910    1.596338    1.534672
    7.400000    2.250204    1.609577    1.530552
```

### The onset and the weight

VASP's data file has the same curves more finely. Averaged over the three directions, over steps of 0.02 eV, and over each pair of arrangements, they are:

```
E (eV), at rest, pattern 1, pattern 2
2.74 0.0000 0.0000 0.0001
2.76 0.0000 0.0001 0.0002
2.78 0.0000 0.0002 0.0004
2.80 0.0000 0.0003 0.0007
2.82 0.0000 0.0005 0.0011
2.84 0.0000 0.0007 0.0017
2.86 0.0000 0.0010 0.0026
2.88 0.0000 0.0013 0.0036
2.90 0.0000 0.0016 0.0049
2.92 0.0000 0.0020 0.0064
2.94 0.0000 0.0023 0.0078
2.96 0.0000 0.0026 0.0093
2.98 0.0000 0.0029 0.0107
3.00 0.0000 0.0033 0.0121
3.02 0.0000 0.0037 0.0134
3.04 0.0000 0.0041 0.0149
3.06 0.0000 0.0045 0.0166
3.08 0.0000 0.0050 0.0185
3.10 0.0000 0.0054 0.0206
3.12 0.0000 0.0058 0.0229
3.14 0.0000 0.0062 0.0251
3.16 0.0000 0.0066 0.0271
3.18 0.0000 0.0069 0.0287
3.20 0.0000 0.0073 0.0296
3.22 0.0000 0.0078 0.0296
3.24 0.0000 0.0085 0.0288
3.26 0.0000 0.0096 0.0274
3.28 0.0000 0.0112 0.0261
3.30 0.0000 0.0132 0.0254
3.32 0.0000 0.0156 0.0258
3.34 0.0000 0.0184 0.0276
3.36 0.0000 0.0214 0.0308
3.38 0.0000 0.0245 0.0350
3.40 0.0000 0.0276 0.0399
3.42 0.0000 0.0307 0.0449
3.44 0.0001 0.0337 0.0496
3.46 0.0003 0.0367 0.0536
3.48 0.0005 0.0397 0.0568
3.50 0.0009 0.0428 0.0588
3.52 0.0015 0.0460 0.0599
3.54 0.0023 0.0497 0.0602
3.56 0.0033 0.0539 0.0600
3.58 0.0045 0.0590 0.0599
3.60 0.0058 0.0647 0.0605
3.62 0.0071 0.0713 0.0624
3.64 0.0086 0.0784 0.0658
3.66 0.0103 0.0859 0.0705
3.68 0.0126 0.0936 0.0762
3.70 0.0158 0.1015 0.0825
3.72 0.0197 0.1092 0.0888
3.74 0.0245 0.1168 0.0948
3.76 0.0299 0.1239 0.1002
3.78 0.0356 0.1301 0.1051
3.80 0.0414 0.1354 0.1096
3.82 0.0475 0.1397 0.1139
3.84 0.0542 0.1432 0.1182
3.86 0.0615 0.1465 0.1226
3.88 0.0693 0.1500 0.1274
3.90 0.0768 0.1546 0.1329
3.92 0.0828 0.1605 0.1393
3.94 0.0865 0.1679 0.1470
3.96 0.0878 0.1767 0.1563
3.98 0.0878 0.1862 0.1675
4.00 0.0883 0.1958 0.1804
4.02 0.0919 0.2049 0.1949
4.04 0.1004 0.2130 0.2112
4.06 0.1142 0.2197 0.2292
4.08 0.1323 0.2252 0.2493
4.10 0.1523 0.2301 0.2721
4.12 0.1715 0.2357 0.2979
4.14 0.1875 0.2442 0.3272
4.16 0.1991 0.2582 0.3597
4.18 0.2066 0.2805 0.3946
4.20 0.2110 0.3134 0.4302
4.22 0.2138 0.3575 0.4647
4.24 0.2157 0.4116 0.4964
4.26 0.2165 0.4726 0.5246
4.28 0.2145 0.5352 0.5503
4.30 0.2077 0.5939 0.5761
4.32 0.1945 0.6439 0.6058
4.34 0.1748 0.6825 0.6433
4.36 0.1509 0.7102 0.6910
4.38 0.1269 0.7304 0.7487
4.40 0.1087 0.7484 0.8131
4.42 0.1025 0.7705 0.8786
4.44 0.1140 0.8023 0.9387
4.46 0.1480 0.8482 0.9879
4.48 0.2074 0.9113 1.0238
4.50 0.2942 0.9930 1.0467
4.52 0.4084 1.0930 1.0601
4.54 0.5493 1.2085 1.0688
4.56 0.7153 1.3333 1.0777
4.58 0.9034 1.4570 1.0910
4.60 1.1085 1.5666 1.1120
4.62 1.3220 1.6491 1.1429
4.64 1.5306 1.6960 1.1850
4.66 1.7181 1.7062 1.2376
4.68 1.8675 1.6870 1.2980
4.70 1.9655 1.6515 1.3615
4.72 2.0070 1.6141 1.4227
4.74 1.9972 1.5850 1.4770
4.76 1.9512 1.5678 1.5216
4.78 1.8910 1.5596 1.5561
4.80 1.8391 1.5542 1.5813
4.82 1.8124 1.5459 1.5980
4.84 1.8171 1.5324 1.6064
4.86 1.8462 1.5146 1.6054
4.88 1.8814 1.4952 1.5938
4.90 1.8996 1.4768 1.5711
4.92 1.8808 1.4604 1.5391
4.94 1.8162 1.4454 1.5017
4.96 1.7112 1.4303 1.4639
4.98 1.5838 1.4140 1.4302
5.00 1.4568 1.3958 1.4033
5.02 1.3508 1.3759 1.3832
5.04 1.2774 1.3543 1.3678
5.06 1.2383 1.3312 1.3539
5.08 1.2281 1.3072 1.3395
5.10 1.2385 1.2831 1.3251
5.12 1.2623 1.2603 1.3130
5.14 1.2946 1.2406 1.3073
5.16 1.3322 1.2256 1.3112
5.18 1.3709 1.2160 1.3259
5.20 1.4046 1.2116 1.3501
5.22 1.4251 1.2118 1.3801
5.24 1.4246 1.2156 1.4116
5.26 1.3982 1.2225 1.4405
5.28 1.3467 1.2324 1.4646
5.30 1.2773 1.2462 1.4833
5.32 1.2024 1.2650 1.4971
5.34 1.1379 1.2910 1.5077
5.36 1.1005 1.3259 1.5171
5.38 1.1051 1.3705 1.5277
5.40 1.1614 1.4239 1.5421
5.42 1.2710 1.4829 1.5627
5.44 1.4249 1.5424 1.5904
5.46 1.6040 1.5966 1.6247
5.48 1.7813 1.6408 1.6625
5.50 1.9280 1.6724 1.6995
5.52 2.0204 1.6918 1.7307
5.54 2.0464 1.7012 1.7518
5.56 2.0083 1.7042 1.7604
5.58 1.9223 1.7037 1.7562
5.60 1.8128 1.7017 1.7408
5.62 1.7057 1.6985 1.7174
5.64 1.6212 1.6934 1.6898
5.66 1.5694 1.6850 1.6614
5.68 1.5498 1.6719 1.6347
5.70 1.5537 1.6532 1.6110
5.72 1.5685 1.6284 1.5902
5.74 1.5823 1.5980 1.5720
5.76 1.5868 1.5635 1.5554
5.78 1.5779 1.5275 1.5400
5.80 1.5549 1.4933 1.5252
5.82 1.5193 1.4643 1.5107
5.84 1.4740 1.4437 1.4956
5.86 1.4230 1.4333 1.4791
5.88 1.3715 1.4335 1.4606
5.90 1.3258 1.4432 1.4399
5.92 1.2918 1.4598 1.4182
5.94 1.2743 1.4803 1.3976
5.96 1.2755 1.5011 1.3806
5.98 1.2946 1.5195 1.3695
6.00 1.3280 1.5334 1.3659
6.02 1.3702 1.5418 1.3695
6.04 1.4141 1.5445 1.3790
6.06 1.4530 1.5422 1.3915
6.08 1.4812 1.5355 1.4041
6.10 1.4950 1.5255 1.4142
6.12 1.4933 1.5128 1.4199
6.14 1.4773 1.4983 1.4209
6.16 1.4500 1.4826 1.4182
6.18 1.4157 1.4670 1.4139
6.20 1.3789 1.4527 1.4105
6.22 1.3438 1.4411 1.4102
6.24 1.3135 1.4332 1.4142
6.26 1.2896 1.4293 1.4223
6.28 1.2726 1.4289 1.4333
6.30 1.2622 1.4306 1.4455
6.32 1.2576 1.4335 1.4571
6.34 1.2581 1.4366 1.4667
6.36 1.2637 1.4394 1.4737
6.38 1.2739 1.4421 1.4779
6.40 1.2876 1.4447 1.4797
6.42 1.3023 1.4476 1.4796
6.44 1.3142 1.4509 1.4782
6.46 1.3187 1.4546 1.4763
6.48 1.3122 1.4590 1.4745
6.50 1.2939 1.4640 1.4737
6.52 1.2662 1.4695 1.4744
6.54 1.2345 1.4754 1.4773
6.56 1.2058 1.4813 1.4828
6.58 1.1858 1.4870 1.4907
6.60 1.1772 1.4923 1.5002
6.62 1.1795 1.4973 1.5100
6.64 1.1892 1.5022 1.5183
6.66 1.2022 1.5075 1.5239
6.68 1.2156 1.5138 1.5262
6.70 1.2286 1.5218 1.5257
6.72 1.2424 1.5319 1.5240
6.74 1.2588 1.5446 1.5229
6.76 1.2784 1.5602 1.5241
6.78 1.3003 1.5788 1.5285
6.80 1.3217 1.6001 1.5362
6.82 1.3395 1.6235 1.5463
6.84 1.3517 1.6480 1.5579
6.86 1.3586 1.6725 1.5701
6.88 1.3622 1.6959 1.5828
6.90 1.3660 1.7168 1.5961
6.92 1.3743 1.7343 1.6103
6.94 1.3906 1.7474 1.6256
6.96 1.4176 1.7558 1.6419
6.98 1.4564 1.7595 1.6586
7.00 1.5061 1.7592 1.6752
7.02 1.5642 1.7559 1.6912
7.04 1.6263 1.7510 1.7060
7.06 1.6877 1.7457 1.7195
7.08 1.7439 1.7412 1.7317
7.10 1.7916 1.7383 1.7427
7.12 1.8291 1.7374 1.7522
7.14 1.8561 1.7385 1.7600
7.16 1.8728 1.7414 1.7656
7.18 1.8797 1.7455 1.7688
7.20 1.8770 1.7504 1.7693
7.22 1.8655 1.7557 1.7676
7.24 1.8463 1.7612 1.7643
7.26 1.8217 1.7666 1.7606
7.28 1.7946 1.7714 1.7579
7.30 1.7682 1.7752 1.7571
7.32 1.7454 1.7772 1.7589
7.34 1.7282 1.7771 1.7634
7.36 1.7177 1.7746 1.7700
7.38 1.7142 1.7702 1.7778
```

Each is summed from zero, a row standing for 0.01 eV on either side, and the table gives the photon energy by which the area reaches each value. Areas are used since the mesh leaves spikes in the curve itself.

| Area under ε₂ from zero (eV) | Reached at rest by (eV) | At 300 K, pattern 1 (eV) | At 300 K, pattern 2 (eV) | Shift (meV) |
| --- | --- | --- | --- | --- |
| 0.01 | 3.901 | 3.545 | 3.370 | −443 ± 87 |
| 0.03 | 4.102 | 3.775 | 3.711 | −359 ± 32 |
| 0.1 | 4.495 | 4.155 | 4.139 | −348 ± 8 |
| 0.3 | 4.686 | 4.490 | 4.464 | −209 ± 13 |
| 1 | 5.093 | 4.958 | 4.984 | −122 ± 13 |
| 3 | 6.489 | 6.326 | 6.331 | −160 ± 3 |

The area in each window, in eV, shows how the motion changes the absorption there.

| Window (eV) | At rest | At 300 K |
| --- | --- | --- |
| 2.5 to 3.0 | 0.0000 | 0.0007 ± 0.0004 |
| 3.0 to 3.5 | 0.0000 | 0.0113 ± 0.0038 |
| 3.5 to 4.0 | 0.0184 | 0.0537 ± 0.0036 |
| 4.0 to 4.5 | 0.0831 | 0.2576 ± 0.0129 |
| 4.5 to 5.0 | 0.7780 | 0.7177 ± 0.0311 |
| 5.0 to 5.5 | 0.6670 | 0.6955 ± 0.0273 |
| 5.5 to 6.0 | 0.7912 | 0.7882 ± 0.0018 |
| 6.0 to 6.5 | 0.6762 | 0.7262 ± 0.0092 |
| 6.5 to 7.0 | 0.6461 | 0.7836 ± 0.0110 |

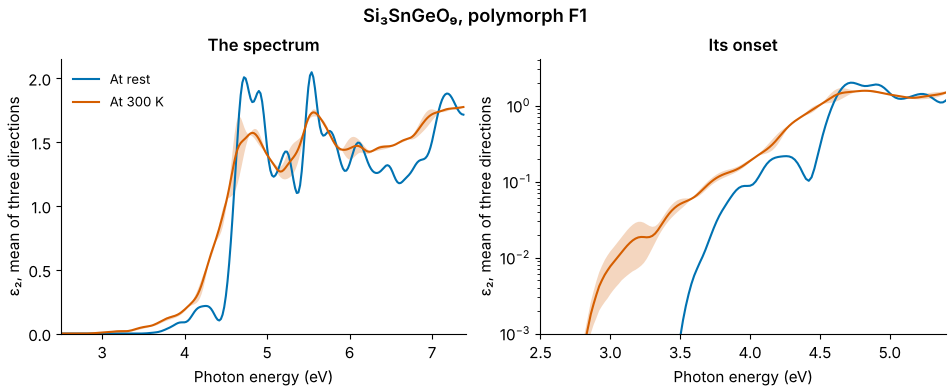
The imaginary part of the permittivity in a supercell of 168 atoms, at rest and displaced as at 300 K, on a linear and a logarithmic scale. The shading spans the two pairs of arrangements. Both curves have the same Gaussian smearing of 0.1 eV.

### Limits

The mesh's least gap at rest is 3.41 eV, against 3.33 eV at the wave vectors where the gap's shift is followed. A mesh this coarse can leave false peaks in either curve, and no finer one was tried.

The smallest areas can follow the smearing's tail and each arrangement's outermost levels, whose least gaps on the mesh are 2.92, 3.15, 2.98 and 2.88 eV. Those depend on the supercell's size, so these shifts aren't the gap's.

Electrons and holes don't interact, the gap is that of r²SCAN+rVV10, and spin–orbit coupling, thermal expansion and polar waves longer than the supercell are left out.

The bars are half the difference between two pairs of arrangements, and at least one in the last digit. They cover sampling alone, and two pairs can agree by chance.

The displacements are those of PET-MAD's harmonic phonons, and DFT's restoring work on them is 1.06 times the harmonic one.

### Wall time and hardware

VASP, r²SCAN+rVV10, self-consistent density and optical spectrum of a supercell of 168 atoms: 71 min of wall time in one run, on 60 virtual x86-64 CPUs of shared hosts, with one rank on each or on every other one
VASP, r²SCAN+rVV10, self-consistent density and optical spectrum of a supercell of 168 atoms: a median of 180.5 min of wall time each (115 to 225 over 4 runs, to the nearest minute), on 16 virtual x86-64 CPUs of shared hosts
